# The vibrations of BeXe5Cl12

The nominal charges in BeXe5Cl12 are Be +2, Xe +2 and Cl -1. These are the harmonic vibrations of its low states, in a learned interatomic potential.

## S1, at 0.0 meV/atom

Harmonic phonons, in a supercell of 72 atoms: the mean frequency is 4.08 THz and the highest 21.83 THz.
At the few wave vectors tested for instability, no mode lies below 0.3i THz.
The zero-point energy is 25.3 meV/atom. The vibrational free energy is -82.5 meV/atom at 300 K and -513.0 at 900 K, with entropies of 6.47 and 9.65 k per atom.

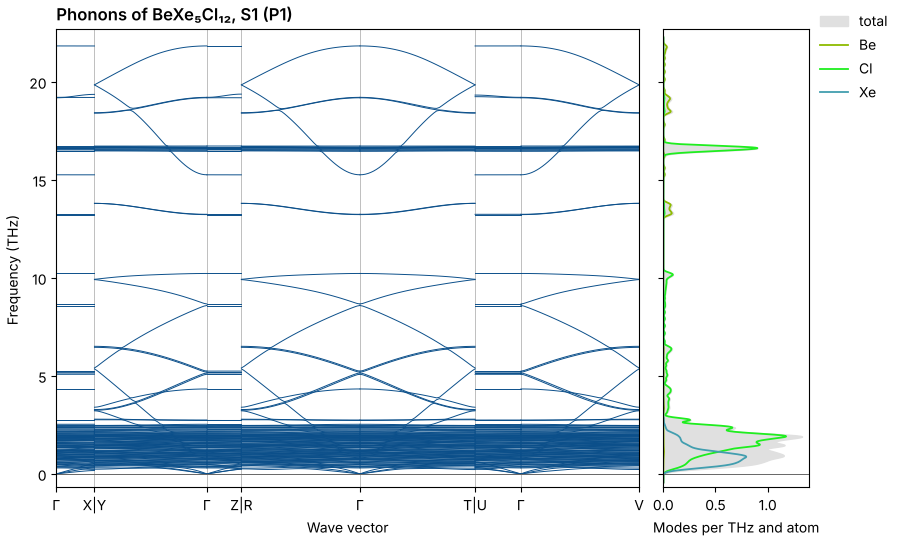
The phonon dispersion of S1, the lowest state, and its density of states by element, from finite displacements in a supercell of 576 atoms in the learned potential, with no splitting of longitudinal and transverse optical modes at Γ. No branch is imaginary. The top tenth of the frequency range, which ends near 21.8 THz, is 94% Be by kinetic energy, and the lowest 15% of the modes are 74% Xe and 26% Cl.

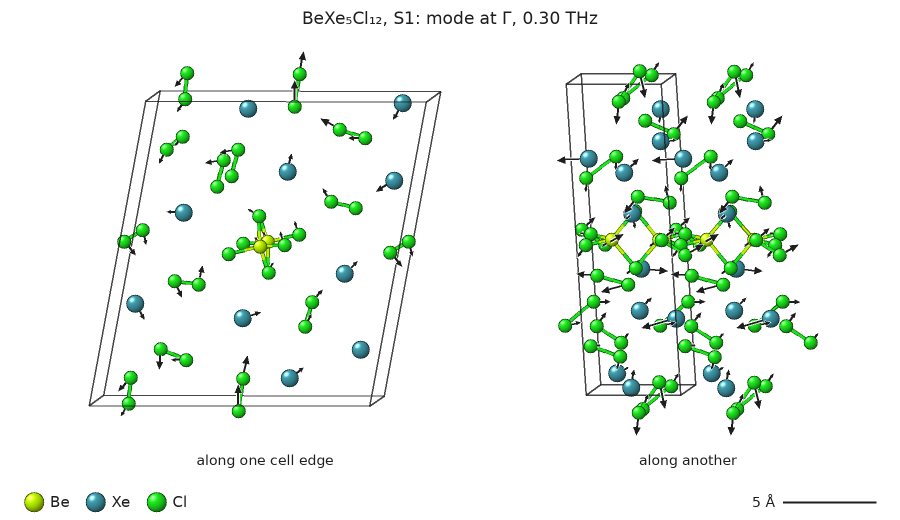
The lowest optical mode at Γ, in S1: 0.30 THz (10 cm⁻¹). By kinetic energy it is 68% Xe and 32% Cl. The arrows give the atoms' displacements, much enlarged and seen along two edges of the cell. Those under 15% of the largest are left out.

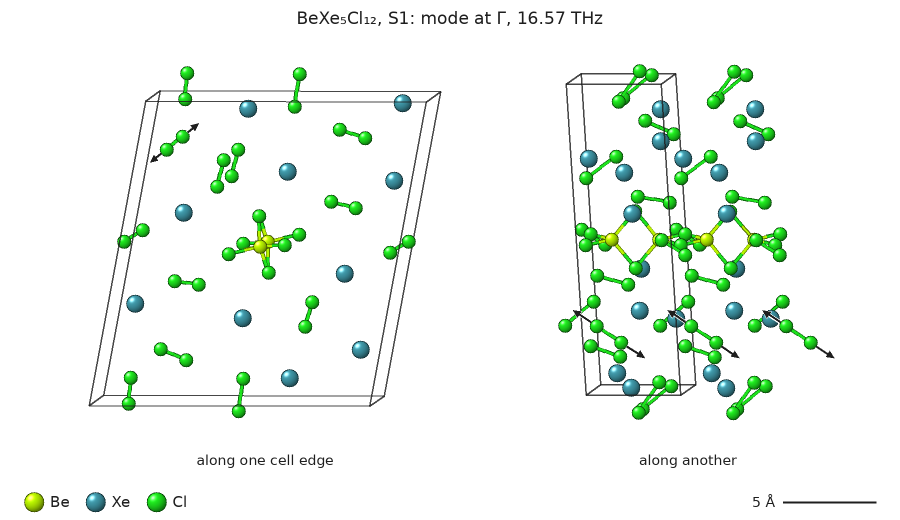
The mode at Γ in which Cl carries most of the motion, in S1: 16.57 THz (553 cm⁻¹). By kinetic energy it is 100% Cl. The arrows give the atoms' displacements, much enlarged and seen along two edges of the cell. Those under 15% of the largest are left out.

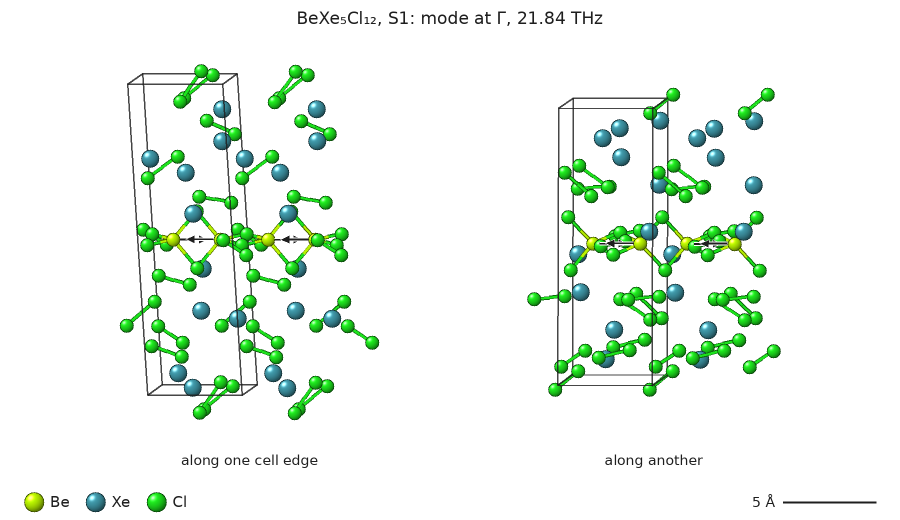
The highest mode at Γ, in S1: 21.84 THz (728 cm⁻¹). By kinetic energy it is 95% Be. The arrows give the atoms' displacements, much enlarged and seen along two edges of the cell. Those under 15% of the largest are left out.

## S2, at 0.0 meV/atom

Harmonic phonons, in a supercell of 72 atoms: the mean frequency is 4.06 THz and the highest 21.61 THz.
At the few wave vectors tested for instability, no mode lies below 0.3i THz.
The zero-point energy is 25.2 meV/atom. The vibrational free energy is -83.2 meV/atom at 300 K and -515.1 at 900 K, with entropies of 6.49 and 9.67 k per atom.

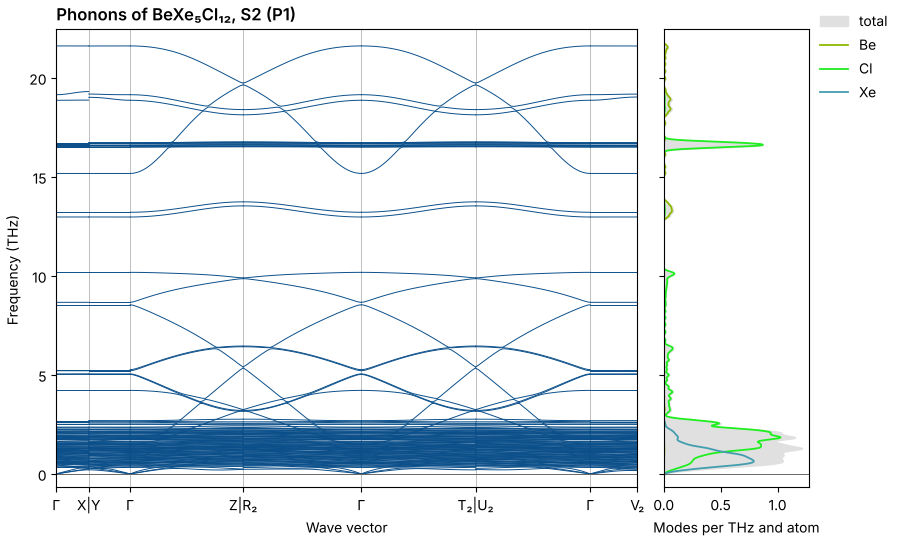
The phonon dispersion of S2, at 0.0 meV/atom, and its density of states by element, from finite displacements in a supercell of 576 atoms in the learned potential, with no splitting of longitudinal and transverse optical modes at Γ. No branch is imaginary. The top tenth of the frequency range, which ends near 21.6 THz, is 94% Be by kinetic energy, and the lowest 15% of the modes are 75% Xe and 25% Cl.

## S3, at +0.4 meV/atom

Harmonic phonons, in a supercell of 72 atoms: the mean frequency is 4.08 THz and the highest 21.78 THz.
At the few wave vectors tested for instability, no mode lies below 0.3i THz.
The zero-point energy is 25.3 meV/atom. The vibrational free energy is -82.5 meV/atom at 300 K and -513.1 at 900 K, with entropies of 6.47 and 9.65 k per atom.

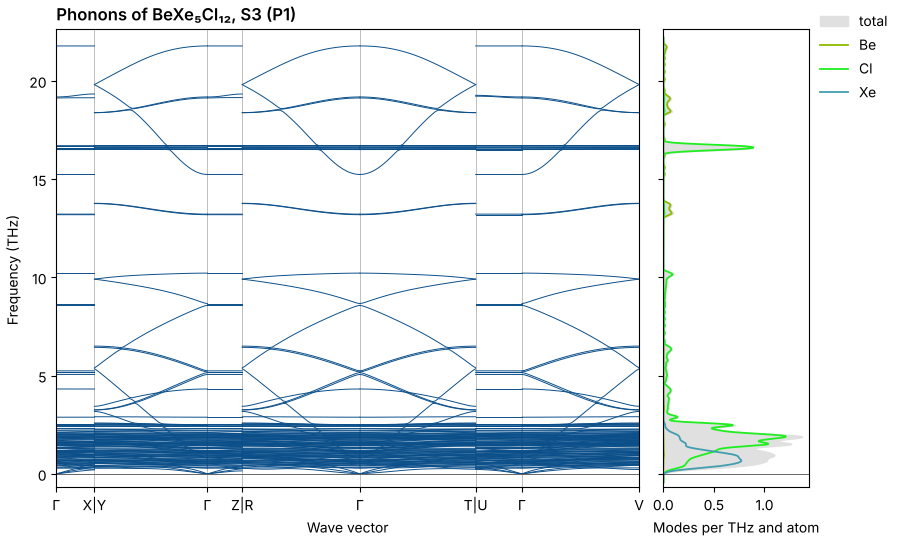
The phonon dispersion of S3, at +0.4 meV/atom, and its density of states by element, from finite displacements in a supercell of 576 atoms in the learned potential, with no splitting of longitudinal and transverse optical modes at Γ. No branch is imaginary. The top tenth of the frequency range, which ends near 21.8 THz, is 94% Be by kinetic energy, and the lowest 15% of the modes are 74% Xe and 25% Cl.
